# Thermoelectric transport: Ca3Sc2P4O16, polymorph F2

The bands are VASP's, in r²SCAN, with a Hubbard U where the polymorph has one.

The nominal charges in Ca3Sc2P4O16 are Ca +2, Sc +3, P +5 and O -2.

## Thermoelectric transport in Ca3Sc2P4O16 (F2)

The values are those of state F2-1, which stands for the polymorph. The bands, and any rates of scattering, are those of the calculation of the carriers.

### From the bands alone

The Seebeck coefficient S is the mean entropy that a carrier takes with it, over its charge. It depends on how the time between collisions changes with energy, and not on its size, so with few carriers, all of one kind, the bands nearly settle it. Rigid bands are filled to each doping. Two simple models show how much it hangs on the scattering: one time for all carriers, and a rate in proportion to the density of states, as sound waves give. σ/τ is the conductivity for each second of that one time. A mean S is tr(σS)/tr σ, in which each direction counts by its conductivity, so off-diagonal terms can put it outside the three entries shown. The second model's rate can turn the sign of S, which is that model's doing and no prediction. Where heat excites about as many carriers as the doping gives, electrons and holes cancel in S, which then hangs on the gap and on the ratio of their times.

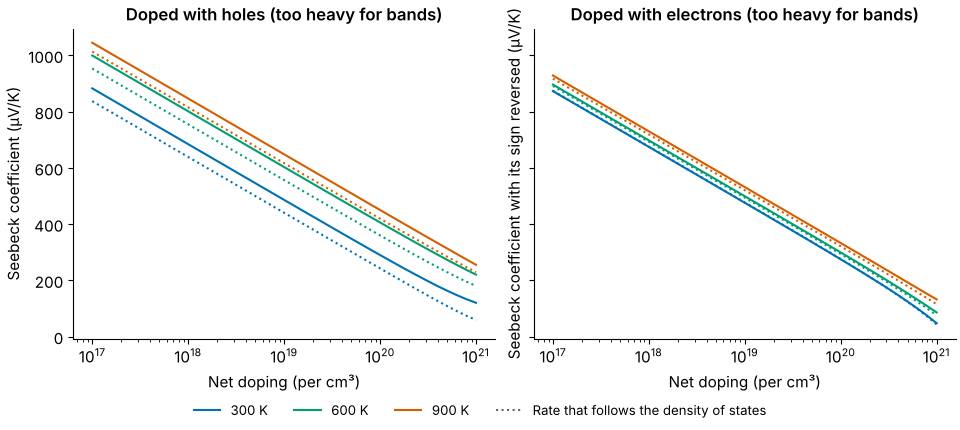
The Seebeck coefficient of Ca3Sc2P4O16 (F2) from its bands alone, for grains side by side. Solid lines give every carrier the same time between collisions, and dotted ones a rate of scattering in proportion to the density of states. Where the carriers are too heavy for bands, the values are only formal.

With holes, which are too heavy for band transport, so that these are formal values, BoltzTraP2's sums give the following, with S in μV/K:

| T (K) | Net doping per cm³ | Fermi level into the band (eV) | S xx | S yy | S zz | Mean S | Mean S in the second model | σ/τ (S/(m s)) |
| --- | --- | --- | --- | --- | --- | --- | --- | --- |
| 300 | 10¹⁷ | −0.222 | +904 | +871 | +956 | +883 | +837 | 1.87×10¹⁴ |
| 300 | 3×10¹⁷ | −0.193 | +809 | +776 | +861 | +788 | +743 | 5.60×10¹⁴ |
| 300 | 10¹⁸ | −0.162 | +705 | +672 | +757 | +685 | +639 | 1.87×10¹⁵ |
| 300 | 3×10¹⁸ | −0.134 | +611 | +578 | +663 | +590 | +544 | 5.59×10¹⁵ |
| 300 | 10¹⁹ | −0.103 | +507 | +474 | +559 | +486 | +441 | 1.86×10¹⁶ |
| 300 | 3×10¹⁹ | −0.074 | +413 | +380 | +465 | +392 | +346 | 5.50×10¹⁶ |
| 300 | 10²⁰ | −0.042 | +313 | +277 | +362 | +290 | +243 | 1.77×10¹⁷ |
| 300 | 3×10²⁰ | −0.011 | +228 | +185 | +269 | +201 | +150 | 4.76×10¹⁷ |
| 300 | 10²¹ | +0.029 | +161 | +95 | +163 | +121 | +60 | 1.15×10¹⁸ |
| 600 | 10¹⁷ | −0.502 | +1039 | +966 | +990 | +1000 | +954 | 1.02×10¹⁴ |
| 600 | 3×10¹⁷ | −0.446 | +944 | +871 | +896 | +905 | +859 | 3.06×10¹⁴ |
| 600 | 10¹⁸ | −0.383 | +841 | +768 | +792 | +801 | +755 | 1.02×10¹⁵ |
| 600 | 3×10¹⁸ | −0.327 | +746 | +673 | +697 | +707 | +661 | 3.06×10¹⁵ |
| 600 | 10¹⁹ | −0.264 | +642 | +569 | +594 | +603 | +557 | 1.02×10¹⁶ |
| 600 | 3×10¹⁹ | −0.207 | +548 | +475 | +499 | +509 | +463 | 3.05×10¹⁶ |
| 600 | 10²⁰ | −0.144 | +445 | +372 | +395 | +406 | +360 | 1.00×10¹⁷ |
| 600 | 3×10²⁰ | −0.086 | +353 | +279 | +299 | +314 | +269 | 2.92×10¹⁷ |
| 600 | 10²¹ | −0.016 | +257 | +182 | +192 | +221 | +180 | 8.94×10¹⁷ |
| 900 | 10¹⁷ | −0.797 | +1075 | +1008 | +1035 | +1045 | +1014 | 8.36×10¹³ |
| 900 | 3×10¹⁷ | −0.712 | +980 | +913 | +941 | +951 | +919 | 2.51×10¹⁴ |
| 900 | 10¹⁸ | −0.618 | +876 | +810 | +837 | +847 | +815 | 8.36×10¹⁴ |
| 900 | 3×10¹⁸ | −0.533 | +782 | +715 | +742 | +752 | +721 | 2.51×10¹⁵ |
| 900 | 10¹⁹ | −0.440 | +678 | +611 | +638 | +649 | +617 | 8.35×10¹⁵ |
| 900 | 3×10¹⁹ | −0.354 | +583 | +517 | +544 | +554 | +523 | 2.50×10¹⁶ |
| 900 | 10²⁰ | −0.260 | +480 | +413 | +440 | +451 | +420 | 8.31×10¹⁶ |
| 900 | 3×10²⁰ | −0.173 | +385 | +319 | +346 | +357 | +327 | 2.46×10¹⁷ |
| 900 | 10²¹ | −0.073 | +282 | +217 | +244 | +256 | +229 | 7.92×10¹⁷ |

With four different tenths of the k-points left out of the fit, the mean S at 300 K and 10¹⁹ holes per cm³ is +486.2, +486.5, +486.3 and +486.2.

With electrons, which are too heavy for band transport, so that these are formal values, BoltzTraP2's sums give the following, with S in μV/K:

| T (K) | Net doping per cm³ | Fermi level into the band (eV) | S xx | S yy | S zz | Mean S | Mean S in the second model | σ/τ (S/(m s)) |
| --- | --- | --- | --- | --- | --- | --- | --- | --- |
| 300 | 10¹⁷ | −0.234 | −870 | −917 | −859 | −873 | −874 | 1.05×10¹⁴ |
| 300 | 3×10¹⁷ | −0.206 | −776 | −822 | −765 | −779 | −780 | 3.15×10¹⁴ |
| 300 | 10¹⁸ | −0.175 | −672 | −719 | −661 | −675 | −676 | 1.05×10¹⁵ |
| 300 | 3×10¹⁸ | −0.146 | −577 | −624 | −566 | −580 | −581 | 3.14×10¹⁵ |
| 300 | 10¹⁹ | −0.115 | −473 | −520 | −462 | −476 | −477 | 1.05×10¹⁶ |
| 300 | 3×10¹⁹ | −0.086 | −378 | −425 | −368 | −381 | −382 | 3.12×10¹⁶ |
| 300 | 10²⁰ | −0.054 | −272 | −321 | −263 | −275 | −276 | 1.02×10¹⁷ |
| 300 | 3×10²⁰ | −0.022 | −171 | −224 | −166 | −175 | −175 | 2.84×10¹⁷ |
| 300 | 10²¹ | +0.023 | −42 | −105 | −54 | −48 | −43 | 6.79×10¹⁷ |
| 600 | 10¹⁷ | −0.498 | −891 | −948 | −915 | −897 | −892 | 5.47×10¹³ |
| 600 | 3×10¹⁷ | −0.441 | −796 | −853 | −820 | −802 | −797 | 1.64×10¹⁴ |
| 600 | 10¹⁸ | −0.379 | −692 | −749 | −716 | −698 | −693 | 5.46×10¹⁴ |
| 600 | 3×10¹⁸ | −0.322 | −598 | −654 | −622 | −603 | −598 | 1.64×10¹⁵ |
| 600 | 10¹⁹ | −0.260 | −494 | −551 | −518 | −500 | −495 | 5.45×10¹⁵ |
| 600 | 3×10¹⁹ | −0.203 | −399 | −456 | −423 | −405 | −399 | 1.62×10¹⁶ |
| 600 | 10²⁰ | −0.139 | −293 | −351 | −320 | −300 | −294 | 5.28×10¹⁶ |
| 600 | 3×10²⁰ | −0.078 | −195 | −255 | −225 | −201 | −195 | 1.48×10¹⁷ |
| 600 | 10²¹ | −0.001 | −77 | −149 | −128 | −86 | −76 | 3.72×10¹⁷ |
| 900 | 10¹⁷ | −0.777 | −920 | −987 | −988 | −929 | −918 | 3.40×10¹³ |
| 900 | 3×10¹⁷ | −0.691 | −825 | −892 | −893 | −834 | −823 | 1.02×10¹⁴ |
| 900 | 10¹⁸ | −0.598 | −721 | −788 | −789 | −730 | −719 | 3.40×10¹⁴ |
| 900 | 3×10¹⁸ | −0.513 | −626 | −694 | −695 | −636 | −625 | 1.02×10¹⁵ |
| 900 | 10¹⁹ | −0.419 | −523 | −590 | −591 | −532 | −521 | 3.39×10¹⁵ |
| 900 | 3×10¹⁹ | −0.334 | −428 | −495 | −497 | −437 | −426 | 1.01×10¹⁶ |
| 900 | 10²⁰ | −0.239 | −323 | −392 | −394 | −333 | −321 | 3.30×10¹⁶ |
| 900 | 3×10²⁰ | −0.150 | −227 | −298 | −303 | −237 | −225 | 9.36×10¹⁶ |
| 900 | 10²¹ | −0.043 | −120 | −197 | −214 | −133 | −116 | 2.54×10¹⁷ |

With four different tenths of the k-points left out of the fit, the mean S at 300 K and 10¹⁹ electrons per cm³ is −476.2, −476.3, −476.2 and −476.2.

### Limits

The error bar on a Seebeck coefficient from the bands alone is its largest change when a tenth of the k-points is left out of the fit. That covers the sampling alone, and not the functional or the model. Two of the holes' bands meet within 0.1 eV of the edge. The series rounds such a crossing, which can move the mass by more than its error bar. No power factor is given for holes. The holes' conductivity mass is over 3 electron masses, so they would go only about an atomic spacing between collisions, and band transport doesn't describe them. No power factor is given for electrons. The electrons' conductivity mass is over 3 electron masses, so they would go only about an atomic spacing between collisions, and band transport doesn't describe them. The holes are so heavy that they may hop, and the Seebeck coefficient of a band then doesn't apply. The electrons are so heavy that they may hop, and the Seebeck coefficient of a band then doesn't apply. The bands are taken as rigid, and as they are at 0 K. Whether the crystal can be doped so far, or survives these temperatures, isn't decided here.
